# Adsorption of small molecules: Rb3Sb5Br28, polymorph S1

The nominal charges in Rb3Sb5Br28 are Rb +1, Sb +5 and Br -1.

## Set-up

The slabs are cut from polymorph S1, as DFT relaxed it. Its indices are those of the surface energies.

The adsorption energy is E = E_both − E_slab − E_molecule, which is negative where the molecule binds. It bears on how the crystal takes to air, and on its use as a sensor or a catalyst.

The face is (0 0 −1), on its best cut. It is the upper side of the (001) slab, whose other side differs and isn't searched. It is in a slab of 72 atoms whose surface cell is 9.08 by 12.80 Å at 106.8°, with one molecule in it. The sites are searched in PET-MAD, an open machine-learned potential trained on r²SCAN, with the D3 dispersion correction added. In each try the molecule is turned at random, lowered at a random place until it touches, and relaxed together with 18 of the slab's atoms. Those over 4 Å under the top are held. Water is also started split, as OH and H. A molecule counts as split if its own bonds have changed. After each try the molecule is taken away and the face relaxed again. If that lies over 0.05 eV under the clean face, the molecule has also set off a change of the face, and E_slab is the changed face's energy. A try doesn't count if it gains over 6 eV, if it only swaps an H with the slab, or if the molecule or a piece of it ends over 4.5 Å from the slab.

## The search

PET-MAD returned −210.6449 eV for the clean slab, and the following for the molecules alone.

| Molecule | Energy (eV) | Bonds (Å) |
| --- | --- | --- |
| H₂O | −15.3019 | O–H 0.96, O–H 0.96 |
| CO₂ | −24.7570 | C–O 1.16, C–O 1.16 |
| CO | −16.0395 | O–C 1.13 |
| NH₃ | −20.7768 | N–H 1.01, N–H 1.01, N–H 1.01 |

### H₂O

The contacts are the shortest distance from each of the molecule's elements to the slab, and name the molecule's atom first. The height is its mean above the face's outermost atom.

| Started | Ended | Energy (eV) | E_slab (eV) | Adsorption energy (eV) | Its bonds (Å) | Closest contacts (Å) | Height (Å) | Face's largest move (Å) | Counts |
| --- | --- | --- | --- | --- | --- | --- | --- | --- | --- |
| whole | whole | −226.4766 | −210.6449 | −0.530 | O–H 0.96, O–H 0.96 | H–Br 2.74, O–Rb 2.94 | 0.86 | 0.36 | yes |
| whole | whole | −226.4653 | −210.6449 | −0.518 | O–H 0.96, O–H 0.96 | H–Br 2.75, O–Rb 2.85 | 0.95 | 0.22 | yes |
| whole | whole | −226.4637 | −210.6449 | −0.517 | O–H 0.96, O–H 0.96 | H–Br 2.75, O–Rb 2.85 | 0.99 | 0.20 | yes |
| split | whole | −226.4623 | −210.6449 | −0.515 | O–H 0.96, O–H 0.96 | H–Br 2.71, O–Rb 2.84 | 0.76 | 0.24 | yes, though still falling |
| whole | whole | −226.4558 | −210.6449 | −0.509 | O–H 0.96, O–H 0.96 | H–Br 2.74, O–Rb 2.84 | 1.14 | 0.19 | yes |
| whole | whole | −226.4556 | −210.6449 | −0.509 | O–H 0.96, O–H 0.96 | H–Br 2.74, O–Rb 2.85 | 1.19 | 0.12 | yes |
| whole | whole | −226.4255 | −210.6449 | −0.479 | O–H 0.96, O–H 0.97 | H–Br 2.56, O–Rb 2.85 | 1.11 | 0.20 | yes |
| whole | whole | −226.3898 | −210.6449 | −0.443 | O–H 0.96, O–H 0.96 | H–Br 2.72, O–Rb 2.86 | 1.28 | 0.13 | yes |
| whole | whole | −226.3603 | −210.6449 | −0.413 | O–H 0.96, O–H 0.96 | H–Br 2.61, O–Rb 2.84 | 1.42 | 0.11 | yes |
| whole | whole | −226.2732 | −210.6449 | −0.326 | O–H 0.96, O–H 0.96 | H–Br 2.82, O–Br 3.01 | 1.06 | 0.13 | yes |
| whole | whole | −226.2729 | −210.6449 | −0.326 | O–H 0.96, O–H 0.96 | H–Br 2.77, O–Br 3.02 | 1.03 | 0.12 | yes |
| split | whole | −226.2324 | −210.6449 | −0.286 | O–H 0.96, O–H 0.96 | H–Br 2.68, O–Br 3.01 | 1.21 | 0.13 | yes |
| split | whole | −226.1395 | −210.6449 | −0.193 | O–H 0.95, O–H 0.97 | H–Br 2.43, O–Rb 2.82 | 0.94 | 0.63 | yes, though still falling |
| whole | whole | −226.1257 | −210.6449 | −0.179 | O–H 0.96, O–H 0.96 | H–Br 2.74, O–Br 3.68 | 2.12 | 0.13 | yes |
| whole | whole | −226.1212 | −210.6449 | −0.174 | O–H 0.96, O–H 0.96 | H–Br 2.65, O–Br 3.49 | 2.12 | 0.13 | yes |
| whole | whole | −226.1144 | −210.6449 | −0.168 | O–H 0.96, O–H 0.96 | H–Br 2.98, O–Br 3.85 | 3.25 | 0.13 | yes |
| whole | whole | −226.0735 | −210.6449 | −0.127 | O–H 0.96, O–H 0.96 | H–Br 2.82, O–Br 3.76 | 3.30 | 0.09 | yes |
| split | split | −224.9580 | −210.6449 | 0.989 | O–H 0.97 | H–Br 1.44, O–Br 1.84 | −0.19 | 1.73 | yes |
| split | whole | −224.7897 | −210.6449 | 1.157 | O–H 0.97, O–H 0.99 | H–Br 2.28, O–Br 2.36 | 1.18 | 0.98 | yes, though still falling |
| split | whole | −224.6371 | −210.6449 | 1.310 | O–H 0.98, O–H 0.99 | H–Br 2.28, O–Br 2.32 | 0.52 | 1.65 | yes |
| split | split | −224.5509 | −210.6449 | 1.396 | O–H 0.97 | H–Br 1.45, O–Br 1.89 | 0.04 | 1.09 | yes |
| split | split | −224.3467 | −210.6449 | 1.600 | O–H 0.98 | H–Br 1.51, O–Br 1.91 | −0.20 | 1.28 | yes |
| split | split | −224.3424 | −210.6449 | 1.604 | O–H 0.97 | H–Br 1.49, O–Br 1.91 | −0.38 | 1.58 | yes |
| split | split | −224.1772 | −210.6449 | 1.770 | O–H 0.97 | H–Br 1.46, O–Br 1.94 | −0.80 | 0.90 | yes |
| split | split | −223.7769 | −210.6449 | 2.170 | O–H 0.97 | H–Br 1.47, O–Br 2.05 | 0.06 | 1.21 | yes, though still falling |
| split | split | −223.7521 | −210.6449 | 2.195 | O–H 0.98 | H–Br 1.43, O–Br 1.84 | 0.30 | 1.20 | yes |
| split | split | −222.9311 | −210.6449 | 3.016 | O–H 0.97 | H–Br 1.45, O–Br 2.08 | 0.97 | 0.28 | yes, though still falling |
| split | split | −222.1972 | −210.6449 | 3.750 | H–H 0.74 | O–Br 1.71, H–Br 3.09 | 0.91 | 0.28 | yes |

### CO₂

| Started | Ended | Energy (eV) | E_slab (eV) | Adsorption energy (eV) | Its bonds (Å) | Closest contacts (Å) | Height (Å) | Face's largest move (Å) | Counts |
| --- | --- | --- | --- | --- | --- | --- | --- | --- | --- |
| whole | whole | −235.8227 | −210.6449 | −0.421 | C–O 1.15, C–O 1.16 | O–Rb 3.00, C–Br 3.51 | 2.01 | 0.11 | yes |
| whole | whole | −235.8209 | −210.6449 | −0.419 | C–O 1.15, C–O 1.16 | O–Rb 2.96, C–Br 3.54 | 1.84 | 0.08 | yes |
| whole | whole | −235.8166 | −210.6449 | −0.415 | C–O 1.15, C–O 1.16 | O–Rb 2.94, C–Br 3.65 | 2.10 | 0.09 | yes |
| whole | whole | −235.8076 | −210.6449 | −0.406 | C–O 1.16, C–O 1.16 | O–Rb 3.00, C–Br 3.48 | 1.91 | 0.12 | yes |
| whole | whole | −235.7980 | −210.6449 | −0.396 | C–O 1.16, C–O 1.16 | O–Rb 2.92, C–Br 3.74 | 2.19 | 0.09 | yes |
| whole | whole | −235.7948 | −210.6449 | −0.393 | C–O 1.15, C–O 1.16 | O–Rb 2.96, C–Br 3.43 | 1.90 | 0.13 | yes |
| whole | whole | −235.7827 | −210.6449 | −0.381 | C–O 1.16, C–O 1.16 | O–Rb 2.91, C–Br 3.98 | 2.38 | 0.12 | yes |
| whole | whole | −235.7683 | −210.6449 | −0.366 | C–O 1.16, C–O 1.16 | O–Br 3.44, C–Br 3.55 | 2.26 | 0.10 | yes |
| whole | whole | −235.7533 | −210.6449 | −0.351 | C–O 1.16, C–O 1.16 | O–Br 3.40, C–Br 3.71 | 2.17 | 0.17 | yes |
| whole | whole | −235.7331 | −210.6449 | −0.331 | C–O 1.16, C–O 1.16 | C–Br 3.59, O–Br 3.70 | 2.69 | 0.28 | yes |
| whole | whole | −235.7096 | −210.6449 | −0.308 | C–O 1.16, C–O 1.16 | C–Br 3.58, O–Br 3.66 | 3.31 | 0.10 | yes |
| whole | whole | −235.6935 | −210.6449 | −0.292 | C–O 1.16, C–O 1.16 | C–Br 3.50, O–Br 3.51 | 2.33 | 0.05 | yes |
| whole | whole | −235.6709 | −210.6449 | −0.269 | C–O 1.16, C–O 1.16 | C–Br 3.51, O–Br 3.68 | 3.27 | 0.12 | yes |
| whole | whole | −235.6515 | −210.6449 | −0.250 | C–O 1.16, C–O 1.16 | C–Br 3.58, O–Br 3.63 | 2.74 | 0.40 | yes |

### CO

| Started | Ended | Energy (eV) | E_slab (eV) | Adsorption energy (eV) | Its bonds (Å) | Closest contacts (Å) | Height (Å) | Face's largest move (Å) | Counts |
| --- | --- | --- | --- | --- | --- | --- | --- | --- | --- |
| whole | whole | −226.9484 | −210.6449 | −0.264 | O–C 1.12 | C–Rb 3.29, O–Br 4.31 | 2.19 | 0.14 | yes |
| whole | whole | −226.9361 | −210.6449 | −0.252 | O–C 1.12 | C–Rb 3.34, O–Br 3.99 | 1.95 | 0.22 | yes |
| whole | whole | −226.9307 | −210.6449 | −0.246 | O–C 1.12 | C–Rb 3.30, O–Br 4.13 | 2.08 | 0.16 | yes |
| whole | whole | −226.9004 | −210.6449 | −0.216 | O–C 1.12 | C–Rb 3.33, O–Br 4.25 | 2.24 | 0.15 | yes |
| whole | whole | −226.8530 | −210.6449 | −0.169 | O–C 1.13 | O–Br 3.36, C–Br 3.59 | 1.77 | 0.15 | yes |
| whole | whole | −226.8434 | −210.6449 | −0.159 | O–C 1.13 | C–Br 3.40, O–Br 3.65 | 2.14 | 0.11 | yes |
| whole | whole | −226.8325 | −210.6449 | −0.148 | O–C 1.13 | C–Br 3.51, O–Br 3.68 | 2.34 | 0.14 | yes |
| whole | whole | −226.8197 | −210.6449 | −0.135 | O–C 1.13 | O–Br 3.59, C–Br 3.80 | 2.29 | 0.08 | yes |
| whole | whole | −226.8124 | −210.6449 | −0.128 | O–C 1.13 | C–Br 3.61, O–Br 3.71 | 2.71 | 0.20 | yes |
| whole | whole | −226.8028 | −210.6449 | −0.118 | O–C 1.13 | C–Br 3.65, O–Br 3.93 | 3.59 | 0.14 | yes |
| whole | whole | −226.7998 | −210.6449 | −0.115 | O–C 1.13 | C–Br 3.51, O–Br 3.67 | 2.51 | 0.09 | yes |
| whole | whole | −226.7946 | −210.6449 | −0.110 | O–C 1.13 | C–Br 3.64, O–Br 3.66 | 2.52 | 0.08 | yes |
| whole | whole | −226.7903 | −210.6449 | −0.106 | O–C 1.13 | C–Br 3.64, O–Br 3.73 | 3.49 | 0.07 | yes |
| whole | whole | −226.7807 | −210.6449 | −0.096 | O–C 1.13 | C–Br 3.43, O–Br 3.72 | 2.37 | 0.13 | yes |

### NH₃

| Started | Ended | Energy (eV) | E_slab (eV) | Adsorption energy (eV) | Its bonds (Å) | Closest contacts (Å) | Height (Å) | Face's largest move (Å) | Counts |
| --- | --- | --- | --- | --- | --- | --- | --- | --- | --- |
| whole | whole | −231.9329 | −210.6449 | −0.511 | N–H 1.01, N–H 1.01, N–H 1.01 | N–Rb 3.02, H–Br 3.04 | 1.27 | 0.39 | yes |
| whole | whole | −231.9266 | −210.6449 | −0.505 | N–H 1.01, N–H 1.01, N–H 1.01 | N–Rb 2.98, H–Br 3.06 | 1.60 | 0.24 | yes |
| whole | whole | −231.8082 | −210.6449 | −0.386 | N–H 1.01, N–H 1.01, N–H 1.01 | N–Br 2.83, H–Br 2.88 | 1.36 | 0.19 | yes |
| whole | whole | −231.8041 | −210.6449 | −0.382 | N–H 1.01, N–H 1.01, N–H 1.01 | H–Br 2.88, N–Br 2.89 | 1.42 | 0.13 | yes |
| whole | whole | −231.8032 | −210.6449 | −0.382 | N–H 1.01, N–H 1.01, N–H 1.01 | N–Br 2.83, H–Br 2.92 | 1.38 | 0.19 | yes |
| whole | whole | −231.7144 | −210.6449 | −0.293 | N–H 1.01, N–H 1.01, N–H 1.01 | H–Rb 3.16, N–Rb 3.33 | 1.47 | 0.16 | yes |
| whole | whole | −231.7103 | −210.6449 | −0.289 | N–H 1.01, N–H 1.01, N–H 1.01 | H–Rb 3.15, N–Rb 3.34 | 1.48 | 0.16 | yes |
| whole | whole | −231.6436 | −210.6449 | −0.222 | N–H 1.01, N–H 1.01, N–H 1.01 | H–Br 3.21, N–Br 3.31 | 2.23 | 0.17 | yes |
| whole | whole | −231.6352 | −210.6449 | −0.213 | N–H 1.01, N–H 1.01, N–H 1.01 | H–Br 3.08, N–Br 3.72 | 2.65 | 0.08 | yes |
| whole | whole | −231.6177 | −210.6449 | −0.196 | N–H 1.01, N–H 1.01, N–H 1.01 | H–Br 3.03, N–Br 3.80 | 2.70 | 0.29 | yes |
| whole | whole | −231.6053 | −210.6449 | −0.184 | N–H 1.01, N–H 1.01, N–H 1.01 | H–Br 3.23, N–Br 4.22 | 2.76 | 0.06 | yes |
| whole | whole | −231.6022 | −210.6449 | −0.181 | N–H 1.01, N–H 1.01, N–H 1.01 | H–Br 3.09, N–Br 3.57 | 2.43 | 0.10 | yes |
| whole | whole | −231.5956 | −210.6449 | −0.174 | N–H 1.01, N–H 1.01, N–H 1.01 | H–Br 3.59, N–Br 4.31 | 3.81 | 0.13 | yes |
| whole | whole | −231.5879 | −210.6449 | −0.166 | N–H 1.01, N–H 1.01, N–H 1.01 | H–Br 3.10, N–Br 4.06 | 3.65 | 0.13 | yes |

For the most strongly bound try, H₂O, E = −226.4766 − (−210.6449) − (−15.3019) = −0.530 eV. The whole search took 5 minutes on a machine with 60 CPU cores.

## The check in DFT

These lowest tries are run as they are in r²SCAN+rVV10, with a dipole correction, a 600 eV cutoff and a 2×2×1 mesh. Forces remain, since DFT relaxes nothing here and the held atoms never moved. For the clean slab VASP printed:

```
       N       E                     dE             d eps       ncg     rms          rms(c)
DAV:   1    -0.113107967655E+04   -0.11311E+04   -0.12119E-03  3272   0.129E-01    0.496E-01
DAV:   2    -0.113107961941E+04    0.57137E-04   -0.17049E-04  2088   0.128E-01    0.283E-01
DAV:   3    -0.113107958800E+04    0.31416E-04   -0.20470E-04  2280   0.801E-02    0.170E-02
DAV:   4    -0.113107958763E+04    0.36311E-06   -0.52505E-05  1776   0.102E-01    0.618E-03
DAV:   5    -0.113107958911E+04   -0.14740E-05   -0.41982E-05  1776   0.553E-02    0.564E-03
DAV:   6    -0.113107959021E+04   -0.10976E-05   -0.35274E-05  1776   0.819E-02    0.279E-03
DAV:   7    -0.113107959267E+04   -0.24620E-05   -0.33885E-05  1760   0.476E-02    0.262E-03
DAV:   8    -0.113107959553E+04   -0.28629E-05   -0.27609E-05  1792   0.730E-02
   1 F= -.11310796E+04 E0= -.11310796E+04  d E =-.794663E-31

  FREE ENERGIE OF THE ION-ELECTRON SYSTEM (eV)
  ---------------------------------------------------
  free  energy   TOTEN  =     -1131.07959553 eV

  energy  without entropy=    -1131.07959553  energy(sigma->0) =    -1131.07959553

 dipolmoment           0.000000      0.000000     -0.413906 electrons x Angstroem
```

With H₂O:

```
       N       E                     dE             d eps       ncg     rms          rms(c)
DAV:   1    -0.114662693710E+04   -0.11466E+04   -0.68377E-04  2736   0.127E-01    0.146E-01
DAV:   2    -0.114662693316E+04    0.39386E-05   -0.14495E-04  2304   0.111E-01    0.183E-01
DAV:   3    -0.114662693880E+04   -0.56346E-05   -0.73309E-05  2000   0.755E-02    0.155E-01
DAV:   4    -0.114662693854E+04    0.25334E-06   -0.49167E-05  1920   0.106E-01    0.899E-02
DAV:   5    -0.114662694182E+04   -0.32714E-05   -0.41835E-05  1920   0.616E-02    0.193E-02
DAV:   6    -0.114662694524E+04   -0.34203E-05   -0.35961E-05  1920   0.766E-02    0.151E-02
DAV:   7    -0.114662694805E+04   -0.28127E-05   -0.29291E-05  1880   0.567E-02    0.103E-02
DAV:   8    -0.114662695223E+04   -0.41839E-05   -0.27476E-05  1840   0.608E-02
   1 F= -.11466270E+04 E0= -.11466270E+04  d E =-.222843E-22

  FREE ENERGIE OF THE ION-ELECTRON SYSTEM (eV)
  ---------------------------------------------------
  free  energy   TOTEN  =     -1146.62695223 eV

  energy  without entropy=    -1146.62695223  energy(sigma->0) =    -1146.62695223

 dipolmoment           0.000000      0.000000     -0.461875 electrons x Angstroem

 POSITION                                       TOTAL-FORCE (eV/Angst)
 -----------------------------------------------------------------------------------
     -1.69531      9.63876     29.81879         0.048021     -0.072854      0.009011
      5.94941     10.05163     30.07123        -0.038968     -0.018133      0.028248
     -2.24939     10.41580     29.94591         0.000789      0.096641     -0.025646
      2.16110      6.84018      8.09936        -0.041449     -0.002082      0.033731
      1.07545      0.33268      8.06828        -0.092464      0.075224      0.077679
      0.13368      9.89809      8.47456         0.000331      0.003054      0.033308
      3.81392     10.04715      8.62739        -0.007034      0.038351      0.032144
      5.54882      4.83218      8.32201        -0.014106     -0.023071     -0.006487
      4.58794      1.56441      9.89524        -0.018879     -0.024962      0.027066
      0.84478      3.69905      9.79354         0.011772      0.001367     -0.003396
      0.17571      7.34746     11.13689        -0.015155     -0.028591      0.047835
      3.81962      7.51599     11.27954         0.022630     -0.021245      0.049930
      8.50235      0.58826     11.42813        -0.013340     -0.001021     -0.005331
      1.84001     10.52215     11.63136        -0.028388     -0.008919      0.052573
      6.58182      4.14818     11.79944         0.038361      0.023903      0.035536
      5.22454      0.95289     13.67610         0.028615      0.027043      0.008133
      6.47328      7.28208     13.70581        -0.002964      0.015416      0.048835
      1.66438      1.78008     13.77116        -0.019263      0.020282      0.020149
      4.60331     10.40388     14.04945         0.035298     -0.056633      0.034740
     -0.81875     10.41638     14.11155         0.006777     -0.005315      0.041240
      3.69869      4.82300     14.11886         0.009316      0.009999      0.047584
      0.06041      5.00756     14.19967        -0.012512     -0.017911     -0.027464
      7.00041      1.69633     15.01769        -0.027495     -0.013883     -0.002586
      4.60204      7.89619     16.74984        -0.009208     -0.016678      0.008290
     -0.84650      7.97086     16.83077         0.002924      0.005025      0.043287
      3.55480      2.38415     16.90216         0.018161     -0.003232      0.019620
     -0.08579      2.56918     16.90831         0.079105      0.010261      0.013660
     -2.64691     11.11418     17.20252        -0.017873      0.011462      0.015332
      1.88627      5.58722     17.20356         0.006182      0.014380      0.030626
      1.18159     11.36013     17.66270        -0.030172      0.001482      0.014943
      3.53179     11.29842     17.67610         0.027411     -0.002172      0.005799
      6.47604      2.18811     19.40053        -0.000622      0.019743      0.038097
      2.09777      8.10028     19.59312        -0.027028      0.023845      0.024585
      4.48092      5.24298     19.62218         0.007810     -0.019619      0.032479
     -0.93416      5.40268     19.75337        -0.013153      0.003085      0.036233
      1.47649      0.90078     19.84688        -0.032688     -0.017328      0.059498
      5.66630      9.56096     20.74297         0.000971      0.033460     -0.007425
      1.84990     11.36990     21.52224         0.022215      0.037881      0.011279
      4.49685      2.84185     22.40973        -0.001679     -0.006861      0.024095
      8.16368      3.01203     22.55237        -0.009553      0.043644      0.011236
     -0.00964      8.29715     22.59388        -0.011276     -0.046508      0.055051
      6.17349      6.04513     22.77404        -0.013713     -0.001349      0.036312
     -1.73489     11.83000     23.19730        -0.012274      0.037886      0.056516
      5.85789      8.65251     24.89553         0.015707      0.035770     -0.052432
      1.70629      2.80960     24.90839         0.069135     -0.029400      0.092474
      2.20761      9.54623     24.98341        -0.029158     -0.005846     -0.036787
     -0.07639      5.93551     25.31836        -0.018411      0.013631     -0.016254
      3.55995      5.91456     25.30870         0.050507     -0.000538      0.008064
      8.02445      0.30060     25.31512         0.057622     -0.018765      0.003823
      4.39305      0.55911     25.50931        -0.058247      0.017437     -0.040144
     -1.45340      9.42529     26.21327         0.017533      0.012471      0.053027
     -0.08674      3.44479     27.99552        -0.016509     -0.029693      0.009445
      3.54467      3.44546     28.00856         0.031111     -0.014767      0.005058
      4.14960      9.99000     28.00962         0.078424     -0.034316      0.021729
      0.56680     10.32418     28.16808        -0.016005      0.001087     -0.028991
      1.78824      6.65474     28.42079        -0.033071     -0.049275     -0.014698
      6.38339      1.02190     28.47565        -0.001232      0.012086      0.012452
      5.56189      6.92233     29.08319         0.097325      0.008933     -0.000401
     -1.17287      6.86983     29.00176        -0.052448      0.034725     -0.027205
     -2.44949      9.79107     10.90493        -0.030887      0.006480     -0.036779
      1.86971      8.06065     14.41144         0.014971     -0.007252     -0.087178
      6.31586      4.80811     16.56298         0.005972      0.000298     -0.043471
      1.86024      5.30909     22.09639        -0.011158      0.004088     -0.034820
      6.28373      3.58748     25.59843         0.001440     -0.024248     -0.018119
      1.48934      0.24792     27.87338        -0.005375     -0.028883     -0.031321
      8.40099      1.78446      9.21596         0.080079     -0.117864     -0.049482
      1.96757      8.68806      9.81497         0.009896     -0.005696     -0.160023
      4.44263      4.03370     10.43726        -0.030356      0.011881     -0.068967
     -2.66913      9.20710     15.45329        -0.003538     -0.017932     -0.156029
      1.84020      3.62995     15.47674        -0.017701      0.003104     -0.096829
      0.30298      9.67579     20.48395         0.024544      0.030470     -0.127497
      6.30405      4.12313     21.06604        -0.008278     -0.024993     -0.148674
      5.42068     11.94811     21.55930         0.037290     -0.007087     -0.080792
      1.73952      4.72162     26.68323        -0.071917      0.028361     -0.013520
      2.47674     11.37739     26.68452        -0.042700      0.050665      0.077993
 -----------------------------------------------------------------------------------
    total drift:                                0.036965     -0.012736     -0.004444
```

For H₂O alone:

```
  FREE ENERGIE OF THE ION-ELECTRON SYSTEM (eV)
  ---------------------------------------------------
  free  energy   TOTEN  =       -15.06444121 eV

  energy  without entropy=      -15.06444121  energy(sigma->0) =      -15.06444121
```

So E = −1146.6270 − (−1131.0796) − (−15.0644) = −0.483 eV, against PET-MAD's −0.530. The largest force on the molecule's atoms is 0.10 eV/Å.

With NH₃:

```
       N       E                     dE             d eps       ncg     rms          rms(c)
DAV:   1    -0.115178145281E+04   -0.11518E+04   -0.13729E-03  3512   0.160E-01    0.526E-01
DAV:   2    -0.115178139103E+04    0.61774E-04   -0.37361E-04  2440   0.163E-01    0.293E-01
DAV:   3    -0.115178136821E+04    0.22822E-04   -0.32336E-04  2840   0.104E-01    0.184E-02
DAV:   4    -0.115178137018E+04   -0.19743E-05   -0.50610E-05  1920   0.878E-02    0.968E-03
DAV:   5    -0.115178136992E+04    0.26487E-06   -0.37816E-05  1896   0.713E-02    0.434E-03
DAV:   6    -0.115178137393E+04   -0.40150E-05   -0.31036E-05  1848   0.694E-02    0.161E-03
DAV:   7    -0.115178137664E+04   -0.27026E-05   -0.27109E-05  1864   0.549E-02    0.306E-03
DAV:   8    -0.115178137953E+04   -0.28981E-05   -0.23497E-05  1832   0.611E-02
   1 F= -.11517814E+04 E0= -.11517814E+04  d E =-.197492E-14

  FREE ENERGIE OF THE ION-ELECTRON SYSTEM (eV)
  ---------------------------------------------------
  free  energy   TOTEN  =     -1151.78137953 eV

  energy  without entropy=    -1151.78137953  energy(sigma->0) =    -1151.78137953

 dipolmoment           0.000000      0.000000     -0.644782 electrons x Angstroem

 POSITION                                       TOTAL-FORCE (eV/Angst)
 -----------------------------------------------------------------------------------
     -2.56602     10.35018     30.23853        -0.009785     -0.076756     -0.020952
     -2.28452     11.62874     31.19484         0.014780      0.028777      0.025169
      5.37400     11.48509     30.41305        -0.031753     -0.026753      0.039104
     -2.70568     11.35171     30.31580         0.048004      0.094065     -0.071197
      2.16110      6.84018      8.09936        -0.041302      0.006767      0.029752
      1.07545      0.33268      8.06828        -0.093637      0.070790      0.073588
      0.13368      9.89809      8.47456         0.002454     -0.003253      0.031104
      3.81392     10.04715      8.62739        -0.006712      0.032281      0.028780
      5.54882      4.83218      8.32201        -0.015547     -0.018595     -0.006369
      4.58794      1.56441      9.89524        -0.016886     -0.025785      0.026334
      0.84478      3.69905      9.79354         0.011789      0.003318     -0.005491
      0.17571      7.34746     11.13689        -0.014201     -0.021645      0.046984
      3.81962      7.51599     11.27954         0.022814     -0.016068      0.049252
      8.50235      0.58826     11.42813        -0.011770     -0.006398     -0.006573
      1.84001     10.52215     11.63136        -0.028221     -0.013668      0.053079
      6.58182      4.14818     11.79944         0.038154      0.025901      0.035568
      5.22454      0.95289     13.67610         0.028890      0.025222      0.010845
      6.47328      7.28208     13.70581        -0.002243      0.019095      0.049749
      1.66438      1.78008     13.77116        -0.017353      0.020538      0.025115
      4.60331     10.40388     14.04945         0.036935     -0.061435      0.034954
     -0.81875     10.41638     14.11155         0.006634     -0.009832      0.040135
      3.69869      4.82300     14.11886         0.008310      0.012356      0.052439
      0.06041      5.00756     14.19967        -0.009441     -0.014391     -0.022606
      7.00041      1.69633     15.01769        -0.027496     -0.013570     -0.000979
      4.60204      7.89619     16.74984        -0.006610     -0.016738      0.004637
     -0.84650      7.97086     16.83077         0.002256      0.003904      0.039523
      3.55480      2.38415     16.90216         0.018574      0.001016      0.019193
     -0.08579      2.56918     16.90831         0.079521      0.013432      0.015147
     -2.64691     11.11418     17.20252        -0.018029      0.010240      0.012676
      1.88627      5.58722     17.20356         0.006631      0.014053      0.028688
      1.18159     11.36013     17.66270        -0.028086      0.000047      0.013691
      3.53179     11.29842     17.67610         0.027224     -0.003644      0.003020
      6.47604      2.18811     19.40053        -0.000820      0.024437      0.040052
      2.09777      8.10028     19.59312        -0.027527      0.021814      0.023893
      4.48092      5.24298     19.62218         0.009522     -0.023309      0.034464
     -0.93416      5.40268     19.75337        -0.013503     -0.000393      0.037030
      1.47649      0.90078     19.84688        -0.031127     -0.014409      0.062684
      5.66630      9.56096     20.74297         0.003971      0.033749     -0.006438
      1.84990     11.36990     21.52224         0.025542      0.035009      0.027933
      4.49685      2.84185     22.40973        -0.005852     -0.005505      0.027673
      8.16368      3.01203     22.55237        -0.010817      0.042983      0.014160
     -0.00964      8.29715     22.59388        -0.013313     -0.044825      0.045826
      6.17349      6.04513     22.77404        -0.020081     -0.015061      0.038377
     -1.73489     11.83000     23.19730        -0.011403      0.035776      0.072297
      5.85789      8.65251     24.89553         0.012537      0.029807     -0.038262
      1.70629      2.80960     24.90839         0.060096      0.001254      0.076641
      2.17219      9.49396     25.04589        -0.027561     -0.001475     -0.034283
     -0.08844      5.92632     25.30125        -0.057637      0.000042     -0.033867
      3.54852      5.92415     25.32897         0.055972     -0.016799     -0.000651
      7.96955      0.26011     25.28977         0.050870      0.022962     -0.007326
      4.38540      0.52750     25.48601        -0.054715      0.041047     -0.011726
     -1.46863      9.41055     26.24418        -0.003478      0.001581      0.072102
     -0.10364      3.43832     27.99280        -0.034609     -0.011300     -0.010295
      3.52227      3.45694     28.02143         0.023998     -0.010662      0.005457
      4.14005     10.00935     28.05298         0.062633     -0.026202      0.001224
      0.51536     10.34226     28.21735        -0.000101      0.014968     -0.047097
      1.72695      6.66338     28.41559        -0.030082     -0.079652     -0.023149
      6.34212      1.03817     28.47014         0.010230      0.017638      0.014691
      5.54937      7.08985     29.26691         0.110486     -0.032050     -0.012193
     -1.20286      6.87932     29.04003        -0.046453      0.025043     -0.014759
     -2.44949      9.79107     10.90493        -0.031442      0.013871     -0.032413
      1.86971      8.06065     14.41144         0.015901     -0.008990     -0.085614
      6.31586      4.80811     16.56298         0.006919     -0.001665     -0.046145
      1.86024      5.30909     22.09639        -0.009815      0.015922     -0.035103
      6.26973      3.56091     25.60345        -0.003393     -0.013189     -0.026092
      1.51542      0.34692     27.61781         0.005453     -0.054085      0.012710
      8.40099      1.78446      9.21596         0.064558     -0.112873     -0.056939
      1.96757      8.68806      9.81497         0.010493     -0.005440     -0.157053
      4.44263      4.03370     10.43726        -0.033745      0.014592     -0.066757
     -2.66913      9.20710     15.45329        -0.004093     -0.017456     -0.154345
      1.84020      3.62995     15.47674        -0.011217      0.002257     -0.100422
      0.30298      9.67579     20.48395         0.019302      0.025032     -0.128038
      6.30405      4.12313     21.06604        -0.002076     -0.013096     -0.144430
      5.42068     11.94811     21.55930         0.023661     -0.004797     -0.092936
      1.71794      4.72805     26.68598        -0.043727      0.040122      0.004329
      2.44292     11.35421     26.71435        -0.017458      0.000057      0.100431
 -----------------------------------------------------------------------------------
    total drift:                               -0.018252     -0.028856     -0.044384
```

For NH₃ alone:

```
  FREE ENERGIE OF THE ION-ELECTRON SYSTEM (eV)
  ---------------------------------------------------
  free  energy   TOTEN  =       -20.19720939 eV

  energy  without entropy=      -20.19720939  energy(sigma->0) =      -20.19720939
```

So E = −1151.7814 − (−1131.0796) − (−20.1972) = −0.505 eV, against PET-MAD's −0.511. The largest force on the molecule's atoms is 0.13 eV/Å.

With CO₂:

```
       N       E                     dE             d eps       ncg     rms          rms(c)
DAV:   1    -0.115654986596E+04   -0.11565E+04   -0.21004E-02  4616   0.388E-01    0.288E+00
DAV:   2    -0.115654907095E+04    0.79502E-03   -0.73483E-03  4408   0.312E-01    0.218E+00
DAV:   3    -0.115654932419E+04   -0.25325E-03   -0.63832E-03  4000   0.223E-01    0.166E+00
DAV:   4    -0.115654875597E+04    0.56822E-03   -0.16068E-03  3952   0.206E-01    0.207E-01
DAV:   5    -0.115654878190E+04   -0.25926E-04   -0.76385E-05  2016   0.649E-02    0.230E-01
DAV:   6    -0.115654875947E+04    0.22424E-04   -0.50762E-05  1936   0.761E-02    0.364E-01
DAV:   7    -0.115654875082E+04    0.86500E-05   -0.81493E-05  1968   0.694E-02    0.245E-01
DAV:   8    -0.115654875672E+04   -0.59022E-05   -0.68982E-05  1904   0.943E-02
   1 F= -.11565488E+04 E0= -.11565488E+04  d E =-.446189E-32

  FREE ENERGIE OF THE ION-ELECTRON SYSTEM (eV)
  ---------------------------------------------------
  free  energy   TOTEN  =     -1156.54875672 eV

  energy  without entropy=    -1156.54875672  energy(sigma->0) =    -1156.54875672

 dipolmoment           0.000000      0.000000     -0.472902 electrons x Angstroem

 POSITION                                       TOTAL-FORCE (eV/Angst)
 -----------------------------------------------------------------------------------
     -0.20597      1.65609     30.95931        -0.010705     -0.053011     -0.081065
      0.57433      1.00722     30.39157         0.181365     -0.146840     -0.102194
      8.10012      2.29506     31.52891        -0.164613      0.161381      0.128322
      2.16110      6.84018      8.09936        -0.043768      0.008173      0.038607
      1.07545      0.33268      8.06828        -0.097126      0.082129      0.080208
      0.13368      9.89809      8.47456         0.009413     -0.004533      0.037029
      3.81392     10.04715      8.62739        -0.015451      0.032167      0.033159
      5.54882      4.83218      8.32201        -0.016876     -0.029552      0.002199
      4.58794      1.56441      9.89524        -0.015989     -0.016159      0.029158
      0.84478      3.69905      9.79354         0.008434     -0.007669     -0.004202
      0.17571      7.34746     11.13689        -0.007379     -0.021254      0.039314
      3.81962      7.51599     11.27954         0.014709     -0.017508      0.041558
      8.50235      0.58826     11.42813        -0.011494      0.006050     -0.015408
      1.84001     10.52215     11.63136        -0.030694     -0.015990      0.039755
      6.58182      4.14818     11.79944         0.034484      0.013108      0.025793
      5.22454      0.95289     13.67610         0.026895      0.033641      0.007592
      6.47328      7.28208     13.70581        -0.003461      0.032090      0.061565
      1.66438      1.78008     13.77116        -0.017596      0.033196      0.032526
      4.60331     10.40388     14.04945         0.047432     -0.063979      0.047056
     -0.81875     10.41638     14.11155        -0.006132     -0.012899      0.051120
      3.69869      4.82300     14.11886        -0.003436     -0.002009      0.054705
      0.06041      5.00756     14.19967        -0.000719     -0.030159     -0.019476
      7.00041      1.69633     15.01769        -0.027726     -0.011073     -0.006820
      4.60204      7.89619     16.74984         0.004083     -0.004705      0.000443
     -0.84650      7.97086     16.83077        -0.009659      0.016615      0.036954
      3.55480      2.38415     16.90216         0.005972      0.002695      0.011882
     -0.08579      2.56918     16.90831         0.092122      0.015351      0.006423
     -2.64691     11.11418     17.20252        -0.017558     -0.001055      0.005614
      1.88627      5.58722     17.20356         0.003977     -0.003777      0.019544
      1.18159     11.36013     17.66270        -0.033758     -0.004923      0.019071
      3.53179     11.29842     17.67610         0.031108     -0.008146      0.007173
      6.47604      2.18811     19.40053        -0.003377      0.028172      0.051600
      2.09777      8.10028     19.59312        -0.031506      0.033286      0.031413
      4.48092      5.24298     19.62218         0.018242     -0.030225      0.045095
     -0.93416      5.40268     19.75337        -0.024091     -0.003803      0.044405
      1.47649      0.90078     19.84688        -0.036304     -0.024713      0.070593
      5.66630      9.56096     20.74297         0.005984      0.045356     -0.002550
      1.84990     11.36990     21.52224         0.026281      0.028311      0.033984
      4.49685      2.84185     22.40973        -0.006152     -0.009212      0.012078
      8.16368      3.01203     22.55237        -0.025992      0.044358      0.001089
     -0.00964      8.29715     22.59388         0.007891     -0.010490      0.050094
      6.17349      6.04513     22.77404        -0.024477     -0.018624      0.015594
     -1.73489     11.83000     23.19730        -0.018128      0.021592      0.063546
      5.85789      8.65251     24.89553         0.017685      0.052969     -0.011531
      1.70629      2.80960     24.90839         0.041482     -0.034809      0.023092
      2.22804      9.49223     25.09757        -0.018343      0.051885     -0.016554
     -0.10350      5.92515     25.27211        -0.058399      0.007606     -0.012580
      3.52866      5.91507     25.28398         0.029019     -0.019288      0.025933
      7.97442      0.31222     25.33340         0.014368     -0.035403      0.021986
      4.38352      0.50790     25.48158        -0.035182      0.019979     -0.026164
     -1.46290      9.41378     26.23560         0.008183      0.005672      0.047605
     -0.14088      3.43888     27.94179        -0.037904     -0.022399      0.031101
      3.48968      3.44871     28.00235         0.014146     -0.015321      0.011254
      4.17630     10.11291     28.13715         0.039423      0.013156     -0.006197
      0.51747     10.31874     28.22176         0.050226      0.045493     -0.052082
      1.71708      6.64715     28.40267        -0.018407     -0.059081     -0.047068
      6.26249      1.08110     28.49083         0.015117      0.037234      0.012818
      5.34953      6.85428     28.92234         0.084585     -0.022958      0.002524
     -1.40624      6.80283     28.95378        -0.027023      0.017736     -0.003771
     -2.44949      9.79107     10.90493        -0.031169      0.008930     -0.033744
      1.86971      8.06065     14.41144         0.015152     -0.007076     -0.085307
      6.31586      4.80811     16.56298         0.005534     -0.000356     -0.043967
      1.86024      5.30909     22.09639        -0.014633      0.005205     -0.042397
      6.22770      3.56126     25.59322         0.002400      0.013873     -0.017950
      1.53244      0.35436     27.62042        -0.004830     -0.029625     -0.016058
      8.40099      1.78446      9.21596         0.108480     -0.121422     -0.025123
      1.96757      8.68806      9.81497         0.006728     -0.004769     -0.159885
      4.44263      4.03370     10.43726        -0.014368      0.000030     -0.079829
     -2.66913      9.20710     15.45329        -0.004639     -0.018336     -0.155562
      1.84020      3.62995     15.47674        -0.014570      0.001349     -0.097771
      0.30298      9.67579     20.48395         0.010340      0.012842     -0.127722
      6.30405      4.12313     21.06604         0.007373     -0.013537     -0.146304
      5.42068     11.94811     21.55930         0.014987     -0.001467     -0.094667
      1.69947      4.74148     26.66872        -0.011477      0.061534     -0.000092
      2.45365     11.37831     26.74982        -0.008510     -0.035009      0.081465
 -----------------------------------------------------------------------------------
    total drift:                                0.047846      0.009759     -0.031959
```

For CO₂ alone:

```
  FREE ENERGIE OF THE ION-ELECTRON SYSTEM (eV)
  ---------------------------------------------------
  free  energy   TOTEN  =       -25.19075556 eV

  energy  without entropy=      -25.19075556  energy(sigma->0) =      -25.19075556
```

So E = −1156.5488 − (−1131.0796) − (−25.1908) = −0.278 eV, against PET-MAD's −0.421. The largest force on the molecule's atoms is 0.26 eV/Å.

## Result

| Molecule | PET-MAD (eV) | DFT at that geometry, where checked (eV) | Closest contacts (Å) |
| --- | --- | --- | --- |
| H₂O | −0.53 | −0.48 | H–Br 2.74, O–Rb 2.94 |
| NH₃ | −0.51 | −0.50 | N–Rb 3.02, H–Br 3.04 |
| CO₂ | −0.42 | −0.28 | O–Rb 3.00, C–Br 3.51 |
| CO | −0.26 |  | C–Rb 3.29, O–Br 4.31 |
| H₂O, split | 0.99 |  | H–Br 1.44, O–Br 1.84 |

DFT differs from PET-MAD by +0.05, +0.01 and +0.14 eV. The largest in size, 0.14 eV, is taken as PET-MAD's error bar for the molecules that were checked.

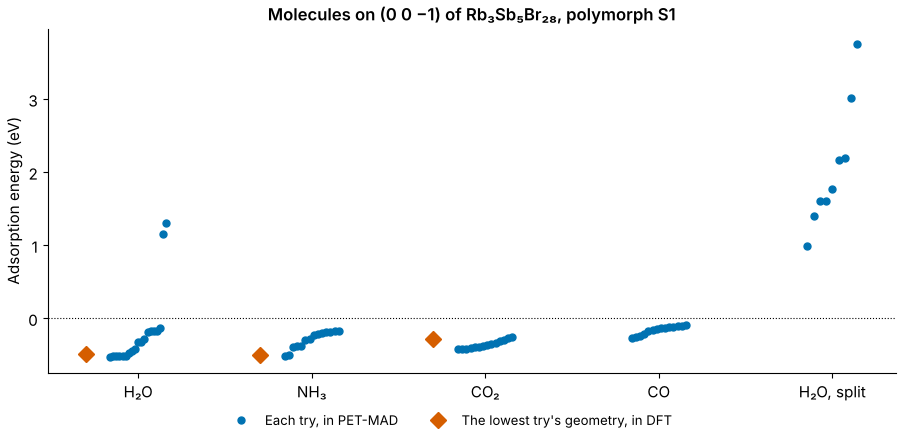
The adsorption energy at the end of each try that counts. Below zero the molecule is bound.

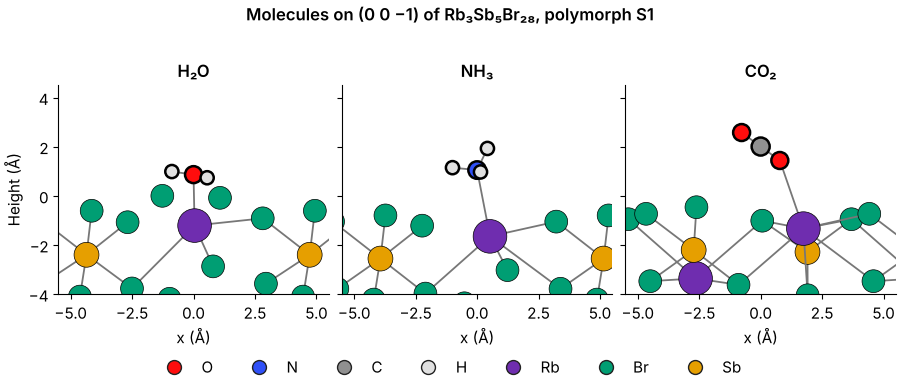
The geometries of the most strongly bound molecules in PET-MAD, seen along y, with a slice of the slab 7.2 Å deep. The molecule's atoms have heavy outlines and are drawn in front, and heights are from the face's outermost atom, which can lie outside the slice.

## Limits

These are static energies at 0 K for one molecule in each cell, with no zero-point energy or entropy. No barrier to splitting was calculated, and a search from random starts can miss the lowest site. Molecules with a spin, such as O₂, were left out, as PET-MAD has none. CO₂ was only started straight, and its lowest try stayed nearly so. Bent and bonded to the face, it might bind far more strongly. Under H₂O, split, an atom of the face moves 1.7 Å.
